# Raman spectra of a single crystal: Ba12Mg7Be2As6Cl24, polymorph F1

The nominal charges in Ba12Mg7Be2As6Cl24 are Ba +2, Mg +2, Be +2, As -3 and Cl -1.

The state of this polymorph that was run is F1-1.

The modes are from r²SCAN+rVV10, and the response to a field from r²SCAN, in our DFT code.

A single crystal shows a mode's Raman tensor entry by entry. With the laser polarised along i and the analyser along j, a line's area goes as the square of the entry ij, summed over a degenerate mode's partners, times (ν₀ − ν)⁴ (n + 1)/ν, as in a powder. The tensors are those calculated for the Raman spectrum, in the Cartesian axes of the relaxed cell, and are printed in its log.

The largest area is that of the mode at 31 cm⁻¹ (A) in the geometry xx, where the squared entry is 0.2410 Å⁴/amu. With that as 100, at 532 nm and 300 K, the areas are:

| cm⁻¹ | Symmetry | xx | yy | zz | yz | xz | xy |
| --- | --- | --- | --- | --- | --- | --- | --- |
| 28.7 | A | 22.5 | 1.3 | 0.1 | 2.8 | 0.1 | 5.5 |
| 30.7 | A | 100.0 | 3.8 | 1.6 | 0.0 | 0.6 | 11.9 |
| 32.5 | A | 0.5 | 0.6 | 1.5 | 0.3 | 0.2 | 0.4 |
| 34.1 | A | 34.9 | 3.2 | 0.1 | 3.0 | 0.0 | 5.0 |
| 38.6 | A | 12.0 | 0.8 | 3.2 | 0.9 | 1.1 | 0.3 |
| 40.8 | A | 0.6 | 0.5 | 0.6 | 0.0 | 0.1 | 0.1 |
| 41.8 | A | 0.1 | 0.0 | 2.0 | 0.1 | 1.1 | 0.4 |
| 45.1 | A | 0.1 | 1.3 | 6.9 | 0.0 | 0.2 | 5.7 |
| 46.9 | A | 1.6 | 1.5 | 0.5 | 0.1 | 0.4 | 0.0 |
| 50.1 | A | 3.7 | 1.2 | 0.4 | 1.0 | 0.6 | 0.3 |
| 51.3 | A | 3.0 | 5.2 | 1.4 | 0.2 | 0.0 | 0.0 |
| 53.9 | A | 0.2 | 0.1 | 6.1 | 0.0 | 0.3 | 0.0 |
| 54.5 | A | 1.1 | 1.6 | 0.6 | 0.2 | 0.0 | 0.8 |
| 55.2 | A | 0.0 | 0.1 | 0.1 | 0.0 | 0.2 | 0.0 |
| 56.1 | A | 1.6 | 0.7 | 1.9 | 0.1 | 0.3 | 0.2 |
| 56.5 | A | 0.0 | 0.9 | 0.3 | 0.1 | 1.1 | 1.7 |
| 58.0 | A | 1.5 | 1.7 | 1.0 | 0.1 | 0.1 | 8.2 |
| 58.9 | A | 0.1 | 1.7 | 0.8 | 0.1 | 1.0 | 0.5 |
| 61.6 | A | 0.5 | 0.0 | 0.8 | 0.1 | 0.2 | 0.0 |
| 62.8 | A | 0.2 | 0.0 | 0.7 | 0.4 | 0.1 | 1.1 |
| 65.1 | A | 0.1 | 0.5 | 0.1 | 0.8 | 0.1 | 0.1 |
| 65.5 | A | 0.1 | 1.2 | 0.3 | 0.3 | 1.5 | 0.3 |
| 66.4 | A | 0.5 | 0.2 | 0.1 | 0.0 | 0.1 | 0.2 |
| 67.3 | A | 10.0 | 1.7 | 0.1 | 0.1 | 1.6 | 1.9 |
| 70.1 | A | 0.5 | 1.1 | 0.1 | 0.1 | 0.0 | 0.0 |
| 71.0 | A | 1.1 | 4.8 | 2.7 | 0.0 | 0.0 | 0.2 |
| 72.4 | A | 1.8 | 0.0 | 0.3 | 0.0 | 0.2 | 0.2 |
| 72.8 | A | 2.5 | 2.6 | 0.3 | 0.1 | 0.0 | 0.4 |
| 73.4 | A | 0.1 | 2.0 | 3.1 | 0.2 | 0.2 | 0.1 |
| 74.0 | A | 8.9 | 2.2 | 0.0 | 0.0 | 0.0 | 0.0 |
| 76.3 | A | 7.5 | 11.0 | 1.6 | 0.4 | 0.7 | 1.4 |
| 78.4 | A | 1.4 | 7.8 | 1.0 | 0.0 | 0.0 | 0.0 |
| 82.3 | A | 0.0 | 1.3 | 0.5 | 0.0 | 1.5 | 1.8 |
| 84.0 | A | 3.1 | 5.6 | 1.5 | 0.4 | 3.3 | 1.1 |
| 84.4 | A | 0.6 | 1.1 | 1.4 | 0.1 | 0.1 | 0.5 |
| 86.4 | A | 20.8 | 7.6 | 7.6 | 0.0 | 1.1 | 0.3 |
| 88.9 | A | 19.8 | 0.2 | 0.4 | 0.0 | 4.7 | 0.4 |
| 91.5 | A | 0.0 | 1.0 | 0.5 | 0.1 | 0.4 | 2.4 |
| 93.1 | A | 4.8 | 0.4 | 0.1 | 0.0 | 2.2 | 1.0 |
| 96.2 | A | 0.0 | 0.0 | 0.0 | 0.0 | 0.8 | 0.5 |
| 96.6 | A | 0.5 | 3.5 | 0.4 | 0.4 | 0.2 | 0.0 |
| 98.4 | A | 29.2 | 5.5 | 3.1 | 0.0 | 1.3 | 1.9 |
| 99.2 | A | 0.6 | 0.0 | 0.0 | 0.1 | 0.5 | 1.7 |
| 100.3 | A | 3.1 | 0.1 | 0.0 | 0.3 | 0.3 | 3.7 |
| 101.6 | A | 0.2 | 1.1 | 0.9 | 0.0 | 1.2 | 1.1 |
| 102.9 | A | 12.1 | 11.0 | 2.2 | 0.1 | 0.2 | 0.0 |
| 104.3 | A | 3.2 | 0.0 | 0.3 | 0.0 | 0.2 | 0.0 |
| 105.7 | A | 0.3 | 3.1 | 2.0 | 0.0 | 0.0 | 0.2 |
| 106.7 | A | 13.0 | 13.7 | 1.2 | 0.1 | 0.1 | 4.3 |
| 108.3 | A | 1.0 | 0.2 | 0.1 | 0.0 | 0.4 | 0.7 |
| 109.9 | A | 4.8 | 4.1 | 0.1 | 0.0 | 0.0 | 0.5 |
| 111.1 | A | 0.1 | 0.2 | 0.8 | 0.0 | 0.0 | 1.1 |
| 112.0 | A | 10.6 | 5.7 | 2.9 | 0.0 | 0.0 | 0.3 |
| 113.0 | A | 0.1 | 0.9 | 0.1 | 0.2 | 1.0 | 0.0 |
| 114.8 | A | 9.4 | 1.9 | 8.4 | 1.0 | 1.1 | 0.1 |
| 115.9 | A | 2.3 | 0.7 | 0.0 | 0.0 | 0.6 | 2.2 |
| 116.0 | A | 7.0 | 3.4 | 2.9 | 0.2 | 4.5 | 0.0 |
| 117.9 | A | 0.1 | 0.5 | 0.0 | 0.1 | 0.0 | 0.4 |
| 119.5 | A | 1.3 | 2.7 | 0.2 | 0.0 | 0.2 | 0.4 |
| 120.5 | A | 5.5 | 1.1 | 2.0 | 1.0 | 0.9 | 0.6 |
| 121.9 | A | 0.2 | 0.1 | 0.3 | 0.0 | 0.1 | 0.7 |
| 123.3 | A | 0.0 | 0.1 | 0.5 | 0.1 | 0.5 | 0.0 |
| 123.8 | A | 0.0 | 2.5 | 0.1 | 0.3 | 0.8 | 0.1 |
| 126.3 | A | 1.4 | 0.5 | 0.2 | 1.6 | 3.2 | 0.1 |
| 127.1 | A | 0.2 | 0.0 | 0.3 | 0.3 | 2.1 | 1.0 |
| 128.7 | A | 0.1 | 0.0 | 0.1 | 0.0 | 0.0 | 0.4 |
| 129.4 | A | 2.4 | 0.0 | 0.3 | 1.6 | 0.1 | 0.6 |
| 131.1 | A | 19.0 | 3.7 | 2.5 | 1.5 | 0.5 | 0.0 |
| 131.3 | A | 4.8 | 0.3 | 2.8 | 0.7 | 2.1 | 0.3 |
| 132.8 | A | 1.5 | 6.7 | 0.5 | 0.9 | 0.3 | 0.5 |
| 134.4 | A | 1.6 | 0.2 | 0.5 | 0.1 | 0.7 | 0.1 |
| 136.5 | A | 0.2 | 7.6 | 0.0 | 0.0 | 0.0 | 1.0 |
| 137.8 | A | 0.0 | 0.0 | 0.0 | 0.2 | 0.1 | 0.0 |
| 138.5 | A | 4.5 | 2.8 | 1.2 | 0.9 | 0.1 | 0.3 |
| 140.6 | A | 2.3 | 0.0 | 3.2 | 1.1 | 0.2 | 0.3 |
| 140.7 | A | 6.0 | 7.8 | 0.1 | 0.5 | 2.5 | 4.0 |
| 142.3 | A | 0.3 | 1.7 | 0.1 | 0.8 | 0.2 | 0.0 |
| 142.7 | A | 0.7 | 0.7 | 0.0 | 0.3 | 0.9 | 1.9 |
| 145.0 | A | 7.7 | 0.6 | 0.0 | 0.1 | 0.5 | 0.0 |
| 145.9 | A | 0.0 | 0.7 | 0.4 | 0.2 | 2.3 | 0.1 |
| 147.3 | A | 3.4 | 10.7 | 0.0 | 0.1 | 0.8 | 3.7 |
| 147.5 | A | 2.9 | 6.5 | 3.8 | 0.0 | 0.0 | 0.0 |
| 149.7 | A | 29.0 | 31.0 | 10.4 | 0.1 | 6.5 | 0.0 |
| 151.2 | A | 23.4 | 34.6 | 5.8 | 0.0 | 3.4 | 0.7 |
| 153.3 | A | 8.3 | 4.2 | 0.7 | 0.3 | 0.1 | 0.6 |
| 155.9 | A | 27.1 | 20.9 | 5.5 | 0.0 | 0.0 | 5.4 |
| 157.6 | A | 2.3 | 1.5 | 0.4 | 0.1 | 2.8 | 0.9 |
| 158.0 | A | 2.6 | 0.5 | 0.9 | 0.1 | 1.2 | 0.5 |
| 159.9 | A | 34.0 | 16.3 | 7.2 | 0.1 | 0.8 | 0.9 |
| 160.9 | A | 23.6 | 11.7 | 1.6 | 0.1 | 0.0 | 0.8 |
| 162.8 | A | 8.2 | 7.7 | 1.5 | 0.0 | 0.4 | 0.5 |
| 163.5 | A | 41.0 | 39.8 | 5.6 | 0.8 | 0.0 | 0.1 |
| 165.1 | A | 8.9 | 2.3 | 1.4 | 0.0 | 0.2 | 0.0 |
| 165.5 | A | 0.2 | 0.2 | 0.2 | 0.2 | 4.8 | 0.0 |
| 167.1 | A | 3.5 | 1.9 | 0.0 | 0.1 | 0.1 | 0.9 |
| 167.4 | A | 0.5 | 7.5 | 3.7 | 0.4 | 0.1 | 0.6 |
| 169.9 | A | 0.0 | 31.1 | 0.9 | 2.1 | 0.8 | 2.9 |
| 171.0 | A | 0.1 | 0.3 | 0.4 | 0.0 | 12.6 | 4.4 |
| 172.5 | A | 9.2 | 3.3 | 2.4 | 0.7 | 0.0 | 9.3 |
| 174.0 | A | 4.4 | 4.7 | 0.9 | 0.1 | 2.4 | 0.4 |
| 175.3 | A | 6.5 | 21.9 | 0.6 | 0.7 | 7.4 | 0.2 |
| 178.1 | A | 1.6 | 8.4 | 0.4 | 2.3 | 0.4 | 0.3 |
| 178.6 | A | 2.8 | 3.1 | 3.6 | 0.6 | 2.2 | 8.9 |
| 181.4 | A | 6.5 | 3.0 | 3.8 | 5.4 | 0.4 | 0.6 |
| 181.9 | A | 2.9 | 1.2 | 0.7 | 0.0 | 5.9 | 4.4 |
| 183.0 | A | 5.6 | 0.6 | 0.1 | 1.2 | 0.0 | 1.4 |
| 184.6 | A | 2.5 | 9.9 | 0.5 | 1.9 | 2.2 | 0.3 |
| 185.3 | A | 1.7 | 0.0 | 2.2 | 2.6 | 0.3 | 1.6 |
| 187.0 | A | 1.9 | 0.0 | 5.6 | 3.2 | 0.1 | 0.0 |
| 188.1 | A | 8.0 | 0.6 | 2.5 | 3.0 | 0.9 | 2.3 |
| 188.7 | A | 2.0 | 0.3 | 1.8 | 0.3 | 0.5 | 0.4 |
| 189.5 | A | 1.8 | 3.1 | 0.2 | 0.1 | 0.7 | 0.7 |
| 191.1 | A | 0.1 | 0.0 | 2.6 | 0.0 | 0.3 | 0.6 |
| 192.4 | A | 27.0 | 6.7 | 0.5 | 0.1 | 0.4 | 0.6 |
| 192.9 | A | 2.8 | 2.1 | 2.1 | 0.7 | 0.1 | 0.9 |
| 193.8 | A | 0.6 | 0.0 | 1.2 | 0.9 | 0.2 | 0.0 |
| 196.4 | A | 0.8 | 0.0 | 1.1 | 0.0 | 0.0 | 0.3 |
| 200.1 | A | 0.1 | 3.3 | 1.1 | 0.0 | 0.1 | 1.3 |
| 202.2 | A | 2.8 | 5.2 | 2.6 | 0.2 | 0.2 | 0.1 |
| 202.7 | A | 0.0 | 0.3 | 0.5 | 0.7 | 0.0 | 0.0 |
| 204.6 | A | 0.0 | 0.0 | 0.1 | 0.0 | 0.4 | 0.0 |
| 206.9 | A | 0.2 | 4.3 | 0.5 | 0.3 | 0.2 | 0.0 |
| 210.2 | A | 0.4 | 4.4 | 0.0 | 0.5 | 0.1 | 1.0 |
| 213.0 | A | 13.0 | 1.5 | 0.3 | 1.3 | 0.9 | 1.8 |
| 215.9 | A | 11.0 | 15.6 | 0.0 | 1.1 | 0.0 | 0.9 |
| 217.8 | A | 8.4 | 0.0 | 1.1 | 0.2 | 0.3 | 0.0 |
| 227.8 | A | 28.7 | 7.0 | 0.9 | 0.0 | 0.6 | 2.9 |
| 232.1 | A | 39.7 | 24.3 | 0.3 | 0.1 | 0.7 | 0.7 |
| 234.8 | A | 2.1 | 27.8 | 2.0 | 0.0 | 1.0 | 5.5 |
| 244.3 | A | 12.2 | 3.2 | 0.4 | 0.2 | 0.0 | 0.6 |
| 251.1 | A | 1.8 | 2.7 | 0.1 | 0.2 | 0.0 | 2.2 |
| 264.6 | A | 0.8 | 5.6 | 0.3 | 0.1 | 0.0 | 0.1 |
| 276.2 | A | 0.2 | 0.2 | 0.2 | 0.0 | 0.0 | 0.0 |
| 283.3 | A | 9.6 | 0.9 | 1.1 | 0.2 | 0.3 | 11.5 |
| 287.2 | A | 7.2 | 4.1 | 0.1 | 0.2 | 0.1 | 0.3 |
| 291.0 | A | 0.1 | 0.9 | 0.0 | 0.4 | 0.1 | 1.6 |
| 302.8 | A | 1.3 | 3.2 | 0.2 | 0.1 | 0.2 | 0.0 |
| 312.8 | A | 0.4 | 2.1 | 0.2 | 0.2 | 0.1 | 1.6 |
| 315.5 | A | 1.7 | 18.2 | 0.9 | 0.4 | 0.0 | 0.4 |
| 324.2 | A | 3.8 | 38.4 | 0.3 | 0.1 | 0.0 | 0.6 |
| 327.4 | A | 3.3 | 0.3 | 0.2 | 0.0 | 0.0 | 0.8 |
| 335.1 | A | 14.2 | 6.0 | 2.4 | 0.0 | 0.4 | 0.8 |
| 344.1 | A | 11.2 | 2.3 | 1.2 | 0.1 | 0.0 | 0.7 |
| 357.6 | A | 18.1 | 16.1 | 0.9 | 0.7 | 0.1 | 0.0 |
| 362.0 | A | 0.1 | 2.9 | 0.2 | 0.0 | 0.0 | 1.1 |
| 372.1 | A | 50.0 | 16.6 | 12.7 | 0.2 | 0.7 | 0.1 |
| 457.1 | A | 3.4 | 3.1 | 0.7 | 0.0 | 0.8 | 0.7 |
| 505.8 | A | 0.0 | 0.0 | 0.2 | 0.3 | 0.1 | 1.3 |
| 544.1 | A | 0.1 | 1.4 | 0.1 | 0.0 | 0.0 | 0.5 |
| 654.2 | A | 21.0 | 11.0 | 0.0 | 0.5 | 0.2 | 0.4 |

The polar modes' values are for transverse waves, and a geometry that makes a longitudinal or an oblique wave would shift them.

The Raman tensors are static ones, which hold for a laser well below the crystal's electronic transitions. On its k-mesh, r²SCAN+rVV10 gives a gap of 2.24 eV and a smallest direct gap of 2.30 eV. The r²SCAN run for the field gives a gap of 2.26 eV on its own mesh. The laser's 2.33 eV is above every gap calculated here, so the crystal is likely to absorb the light and scatter it resonantly.

These gaps are only a guide to where absorption starts, since semilocal functionals tend to make gaps too small, a k-mesh can miss the band edges, and excitons are left out. The modes' frequencies and symmetries don't depend on the laser, but the strengths are those of scattering far from resonance, and a spectrum measured with this laser may have different ones.

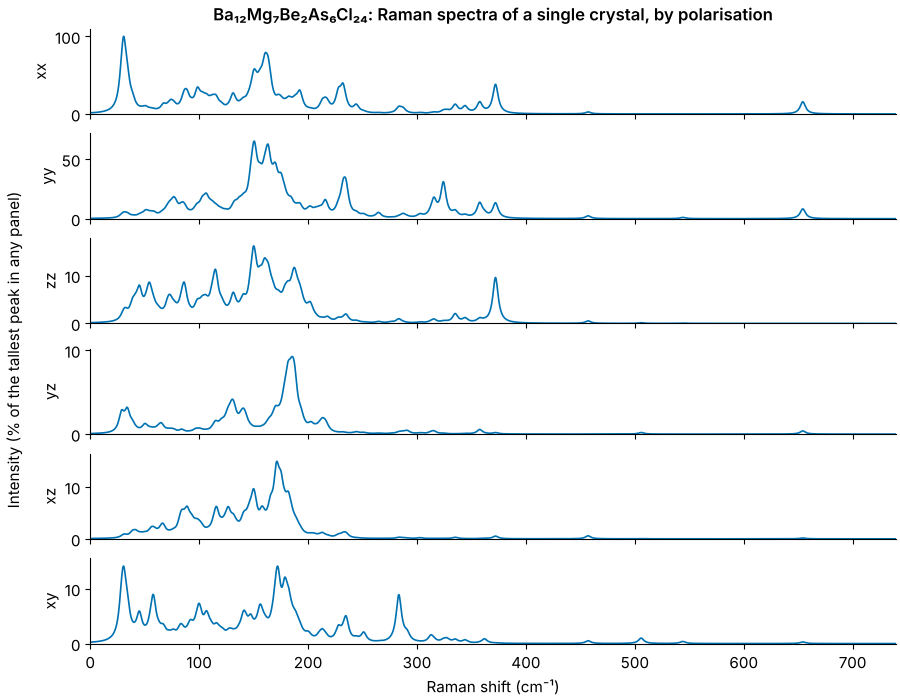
The Raman spectra of a single crystal of polymorph F1 of Ba12Mg7Be2As6Cl24 at 532 nm and 300 K, with resonance left out. Each panel's two letters are the Cartesian axes along which the incoming and the scattered light are polarised, and each has its own scale. Lines are drawn 6 cm⁻¹ wide.
